# Surface energies, cleavage and equilibrium shape: Eu3LuMg, polymorph F2

Eu3LuMg is treated as an alloy, with no charges.

## Set-up

The slabs are cut from polymorph F2, in its state F2-1, as DFT relaxed it. Miller indices refer to the conventional Aem2 cell with a = 5.696, b = 5.504 and c = 66.710 Å, α = 90.0°, β = 90.0° and γ = 90.0°.

A face's energy γ is what it costs to make a unit of its area, found from a slab with two faces: γ = (E_slab − N e_crystal)/2A, where the slab has N atoms and A is the area of one side. It sets which faces a crystal shows, where it cleaves, and how much small particles or thin films pay for their surface.

The many faces and cuts are ranked first in PET-OMat, an open machine-learned potential trained on PBE and PBE+U, with the D3 dispersion correction added. The faces tried are the lattice's densest planes and those whose planes of atoms lie furthest apart. Each is cut between every two planes of atoms, through a plane whose atoms can be shared between the two sides, and along the path that breaks the weakest bonds, which needn't be flat. Every slab has the crystal's own composition. The lowest cuts are relaxed with their middle held, first in their own symmetry and then after a random shake of 0.1 Å.

## The ranking in PET-OMat

| Face | Spacing of lattice planes (Å) | Widest empty space between planes of atoms (Å) | Faces of its kind, with their opposites |
| --- | --- | --- | --- |
| (001) | 33.35 | 2.68 | 2 |
| (100) | 5.70 | 2.14 | 2 |
| (102) | 5.62 | 0.42 | 4 |
| (011) | 5.49 | 0.22 | 4 |
| (104) | 5.39 | 0.61 | 4 |
| (013) | 5.34 | 0.47 | 4 |
| (015) | 5.09 | 0.47 | 4 |
| (106) | 5.07 | 0.75 | 4 |
| (017) | 4.77 | 0.33 | 4 |
| (108) | 4.70 | 0.39 | 4 |
| (010) | 2.75 | 2.75 | 2 |
| (110) | 1.98 | 1.47 | 4 |
| (1 1 15) | 2.96 | 1.14 | 8 |

For the cuts that were relaxed the program returned the following, with energies in J/m². Each relaxation has at most 90 steps, and a shake is kept only if it gains over 0.02 J/m² and 4%. A result is rejected if an atom moves over 3 Å, atoms come too close, the slab swells by 2.4 Å or its surface energy falls below −0.03 J/m², which may also drop a real reconstruction. Broken bonds are counted for one surface cell, whose area is given. A bond's cutoff is put in the widest gap among that pair's distances in the crystal, between 1.15 and 1.4 times the shortest, which gives 4.84 Å for Eu–Eu, 4.66 Å for Eu–Lu, 4.22 Å for Eu–Mg, 4.16 Å for Lu–Lu and 4.10 Å for Lu–Mg.

| Face | Atoms | Area (Å²) | Like sides | Broken bonds | Largest move (Å) | As cut | Relaxed | Shaken |
| --- | --- | --- | --- | --- | --- | --- | --- | --- |
| (001) | 30 | 31.4 | no | 8 Eu–Eu | 0.12 | 0.502 | 0.498 | 0.498 |
| (001) | 30 | 31.4 | no | 8 Eu–Eu | 0.28 | 0.515 | 0.508 | 0.509 |
| (001) | 30 | 31.4 | no | 8 Eu–Eu | 0.19 | 0.524 | 0.520 | 0.520 |
| (001) | 30 | 31.4 | no | 8 Eu–Eu | 0.29 | 0.533 | 0.525 | 0.525 |
| (001) | 30 | 31.4 | no | 8 Eu–Eu | 0.29 | 0.541 | 0.533 | 0.533 |
| (010) | 120 | 380.0 | yes | 64 Eu–Eu, 16 Eu–Mg, 8 Lu–Mg, 14 Lu–Lu | 0.17 | 0.690 | 0.684 | 0.684 |
| (100) | 60 | 183.6 | yes | 6 Lu–Lu, 4 Lu–Mg, 8 Eu–Mg, 32 Eu–Eu | 0.18 | 0.695 | 0.688 | 0.688 |
| (1 1 15) | 120 | 353.7 | no | 12 Lu–Mg, 16 Eu–Mg, 48 Eu–Eu, 4 Eu–Lu, 13 Lu–Lu | 0.30 | 0.712 | 0.698 | 0.698 |
| (100) | 60 | 183.6 | yes | 8 Lu–Lu, 4 Lu–Mg, 32 Eu–Eu, 8 Eu–Mg | 0.20 | 0.711 | 0.705 | 0.705 |
| (1 1 15) | 120 | 353.7 | no | 12 Lu–Lu, 10 Lu–Mg, 3 Eu–Lu, 16 Eu–Mg, 56 Eu–Eu | 0.31 | 0.726 | 0.708 | 0.708 |
| (011) | 60 | 190.6 | no | 34 Eu–Eu, 8 Eu–Mg, 4 Lu–Mg, 7 Lu–Lu | 0.28 | 0.717 | 0.708 | 0.708 |
| (011) | 60 | 190.6 | no | 34 Eu–Eu, 8 Eu–Mg, 4 Lu–Mg, 7 Lu–Lu | 0.34 | 0.718 | 0.709 | 0.709 |
| (011) | 120 | 381.3 | no | 68 Eu–Eu, 16 Eu–Mg, 8 Lu–Mg, 14 Lu–Lu | 0.36 | 0.719 | 0.709 | 0.709 |
| (011) | 60 | 190.6 | no | 34 Eu–Eu, 8 Eu–Mg, 4 Lu–Mg, 7 Lu–Lu | 0.29 | 0.719 | 0.710 | 0.710 |
| (011) | 60 | 190.6 | no | 34 Eu–Eu, 8 Eu–Mg, 4 Lu–Mg, 7 Lu–Lu | 0.23 | 0.720 | 0.711 | 0.711 |
| (1 1 15) | 120 | 353.7 | no | 64 Eu–Eu, 16 Eu–Mg, 8 Lu–Mg, 2 Eu–Lu, 11 Lu–Lu | 0.31 | 0.730 | 0.719 | 0.719 |
| (1 1 15) | 120 | 353.7 | no | 64 Eu–Eu, 11 Lu–Lu, 8 Lu–Mg, 2 Eu–Lu, 16 Eu–Mg | 0.34 | 0.741 | 0.727 | 0.727 |
| (102) | 60 | 186.3 | no | 36 Eu–Eu, 4 Lu–Mg, 8 Eu–Mg, 6 Lu–Lu | 0.24 | 0.743 | 0.733 | 0.733 |
| (102) | 120 | 372.5 | no | 72 Eu–Eu, 8 Lu–Mg, 16 Eu–Mg, 12 Lu–Lu | 0.33 | 0.743 | 0.733 | 0.733 |
| (102) | 60 | 186.3 | no | 36 Eu–Eu, 4 Lu–Mg, 8 Eu–Mg, 6 Lu–Lu | 0.33 | 0.743 | 0.733 | 0.733 |
| (102) | 60 | 186.3 | no | 36 Eu–Eu, 8 Eu–Mg, 4 Lu–Mg, 6 Lu–Lu | 0.27 | 0.742 | 0.734 | 0.734 |
| (110) | 150 | 528.4 | yes | 22 Lu–Lu, 16 Lu–Mg, 32 Eu–Mg, 92 Eu–Eu | 0.40 | 0.752 | 0.737 | 0.736 |
| (100) | 60 | 183.6 | no | 6 Lu–Mg, 9 Lu–Lu, 1 Eu–Lu, 32 Eu–Eu, 8 Eu–Mg | 1.90 | 0.774 | 0.743 | 0.743 |
| (100) | 60 | 183.6 | no | 9 Lu–Lu, 6 Lu–Mg, 1 Eu–Lu, 32 Eu–Eu, 8 Eu–Mg | 1.75 | 0.775 | 0.744 | 0.744 |
| (013) | 120 | 391.5 | no | 76 Eu–Eu, 16 Eu–Mg, 8 Lu–Mg, 14 Lu–Lu | 0.26 | 0.757 | 0.746 | 0.746 |
| (013) | 60 | 195.7 | no | 38 Eu–Eu, 8 Eu–Mg, 4 Lu–Mg, 7 Lu–Lu | 0.26 | 0.757 | 0.746 | 0.746 |
| (013) | 60 | 195.7 | no | 38 Eu–Eu, 8 Eu–Mg, 4 Lu–Mg, 7 Lu–Lu | 0.22 | 0.755 | 0.749 | 0.749 |
| (102) | 60 | 186.3 | no | 36 Eu–Eu, 8 Eu–Mg, 8 Lu–Lu, 4 Lu–Mg | 0.20 | 0.757 | 0.749 | 0.749 |
| (013) | 60 | 195.7 | no | 36 Eu–Eu, 10 Eu–Mg, 1 Eu–Lu, 4 Lu–Mg, 7 Lu–Lu | 0.25 | 0.767 | 0.755 | 0.755 |
| (108) | 120 | 444.7 | no | 86 Eu–Eu, 20 Eu–Mg, 4 Eu–Lu, 12 Lu–Lu, 20 Lu–Mg | 0.56 | 0.781 | 0.756 | 0.756 |
| (108) | 60 | 222.3 | no | 43 Eu–Eu, 10 Eu–Mg, 2 Eu–Lu, 6 Lu–Lu, 10 Lu–Mg | 0.52 | 0.781 | 0.756 | 0.756 |
| (108) | 60 | 222.3 | no | 43 Eu–Eu, 10 Eu–Mg, 2 Eu–Lu, 6 Lu–Lu, 10 Lu–Mg | 0.57 | 0.782 | 0.756 | 0.756 |
| (108) | 60 | 222.3 | no | 10 Eu–Mg, 47 Eu–Eu, 4 Lu–Mg, 6 Lu–Lu | 0.33 | 0.763 | 0.757 | 0.757 |
| (104) | 60 | 194.0 | no | 40 Eu–Eu, 8 Eu–Mg, 4 Lu–Mg, 6 Lu–Lu | 0.22 | 0.765 | 0.759 | 0.759 |
| (104) | 60 | 194.0 | no | 38 Eu–Eu, 8 Eu–Mg, 1 Eu–Lu, 7 Lu–Mg, 6 Lu–Lu | 1.04 | 0.779 | 0.763 | 0.763 |
| (104) | 120 | 388.0 | no | 76 Eu–Eu, 16 Eu–Mg, 2 Eu–Lu, 14 Lu–Mg, 12 Lu–Lu | 1.05 | 0.779 | 0.764 | 0.764 |
| (017) | 60 | 219.4 | no | 46 Eu–Eu, 8 Eu–Mg, 4 Lu–Mg, 7 Lu–Lu | 0.21 | 0.768 | 0.764 | 0.764 |
| (104) | 120 | 388.0 | no | 76 Eu–Eu, 16 Eu–Mg, 2 Eu–Lu, 14 Lu–Mg, 12 Lu–Lu | 1.04 | 0.779 | 0.765 | 0.765 |
| (106) | 60 | 206.3 | no | 44 Eu–Eu, 8 Eu–Mg, 4 Lu–Mg, 6 Lu–Lu | 0.20 | 0.769 | 0.765 | 0.765 |
| (106) | 60 | 206.3 | no | 8 Eu–Mg, 10 Lu–Mg, 6 Lu–Lu, 2 Eu–Lu, 40 Eu–Eu | 0.88 | 0.791 | 0.769 | 0.769 |
| (104) | 60 | 194.0 | no | 40 Eu–Eu, 8 Eu–Mg, 8 Lu–Lu, 4 Lu–Mg | 0.23 | 0.779 | 0.773 | 0.773 |
| (106) | 120 | 412.6 | no | 18 Eu–Mg, 17 Lu–Mg, 12 Lu–Lu, 4 Eu–Lu, 80 Eu–Eu | 0.47 | 0.794 | 0.775 | 0.775 |
| (106) | 120 | 412.6 | no | 18 Eu–Mg, 17 Lu–Mg, 12 Lu–Lu, 4 Eu–Lu, 80 Eu–Eu | 0.48 | 0.794 | 0.776 | 0.776 |
| (106) | 60 | 206.3 | no | 44 Eu–Eu, 8 Eu–Mg, 4 Lu–Mg, 8 Lu–Lu | 0.19 | 0.780 | 0.776 | 0.776 |
| (110) | 150 | 528.4 | no | 17 Lu–Mg, 32 Eu–Mg, 92 Eu–Eu, 2 Eu–Lu, 22 Lu–Lu | 0.53 | 0.791 | 0.778 | 0.778 |
| (015) | 120 | 411.1 | no | 8 Lu–Mg, 28 Eu–Mg, 74 Eu–Eu, 14 Lu–Lu, 4 Eu–Lu | 0.53 | 0.806 | 0.784 | 0.784 |
| (110) | 150 | 528.4 | yes | 32 Eu–Mg, 16 Lu–Mg, 22 Lu–Lu, 92 Eu–Eu | 0.28 | 0.793 | 0.785 | 0.785 |
| (017) | 60 | 219.4 | no | 12 Eu–Mg, 44 Eu–Eu, 4 Lu–Mg, 7 Lu–Lu | 0.21 | 0.790 | 0.785 | 0.785 |
| (015) | 120 | 411.1 | no | 8 Lu–Mg, 28 Eu–Mg, 74 Eu–Eu, 14 Lu–Lu, 4 Eu–Lu | 0.39 | 0.807 | 0.787 | 0.787 |
| (015) | 60 | 205.5 | no | 12 Eu–Mg, 40 Eu–Eu, 4 Lu–Mg, 7 Lu–Lu | 0.24 | 0.794 | 0.789 | 0.789 |
| (017) | 60 | 219.4 | no | 42 Eu–Eu, 8 Eu–Mg, 7 Lu–Lu, 10 Lu–Mg, 2 Eu–Lu | 0.64 | 0.813 | 0.790 | 0.790 |
| (015) | 60 | 205.5 | no | 40 Eu–Eu, 10 Lu–Lu, 5 Lu–Mg, 8 Eu–Mg | 0.34 | 0.810 | 0.792 | 0.792 |
| (017) | 120 | 438.8 | no | 83 Eu–Eu, 18 Eu–Mg, 14 Lu–Lu, 20 Lu–Mg, 4 Eu–Lu | 0.68 | 0.819 | 0.793 | 0.793 |

A face's best cut is its lowest, though a tie within 5% goes to one with like sides, and then to the one with fewest atoms. The whole ranking took 7 minutes on a machine with 16 CPU cores.

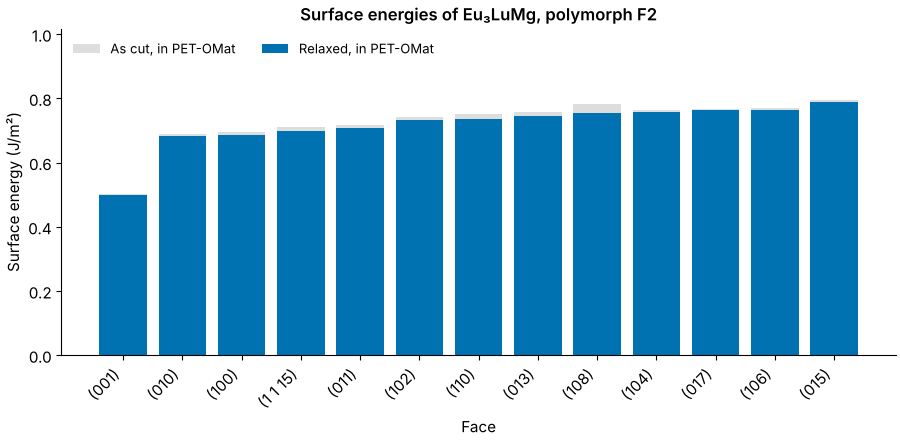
The energy of each face's best cut, before and after relaxing in PET-OMat.

## The equilibrium shape

By Wulff's construction, the shape of least surface energy for its volume has each face at a distance from the centre in proportion to its γ. A face whose plane lies outside the others' doesn't appear. Where a slab's sides differ, both get their mean energy.

| Face | γ (J/m²) | Share of the area |
| --- | --- | --- |
| (001) | 0.498 | 27% |
| (010) | 0.684 | 13% |
| (100) | 0.688 | 13% |
| (1 1 15) | 0.698 | 27% |
| (011) | 0.708 | 1% |
| (102) | 0.733 | under 1% |
| (110) | 0.737 | 12% |
| (013) | 0.746 | none |
| (108) | 0.756 | 4% |
| (104) | 0.759 | none |
| (017) | 0.764 | 3% |
| (106) | 0.765 | none |
| (015) | 0.789 | none |

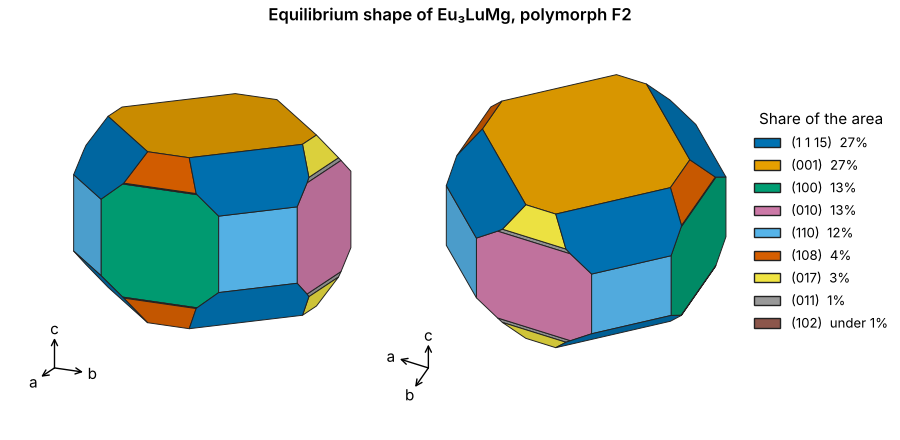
The equilibrium shape by Wulff's construction from PET-OMat's surface energies, seen from two directions. Faces that symmetry makes equal share a colour with their opposites, and the arrows are the cell's edges.

The mean over the area is Σ share × γ = 0.650 J/m², and the faces' spread about it is 15% of that. With the distances in units of γ, the shape has an area of 6.796 and a volume of 1.473, so its shape factor A/V^(2/3) is 5.25, against (36π)^(1/3) = 4.84 for a sphere. The crystal has 34.86 Å³ an atom, so a particle whose volume is that of a cube of side L has a surface energy per atom of 40.58 meV/Å² × 5.25 × 34.86 Å³/L, which is 149 meV for 5 nm, 37 meV for 20 nm and 7 meV for 100 nm.

## The slabs' thickness

Low cuts are relaxed again in PET-OMat, and then with more repeats and a deeper skin of free atoms. They aren't shaken, so they can lie above the ranking's values. It returned:

| Face | Atoms | Thickness (Å) | Energy (eV) | Crystal's energy per atom (eV) | γ (J/m²) |
| --- | --- | --- | --- | --- | --- |
| (001) | 30 | 30.73 | −227.8910 | −7.661375 | 0.4983 |
| (001) | 60 | 64.08 | −457.8258 | −7.661375 | 0.4744 |
| (001) | 90 | 97.44 | −687.7436 | −7.661375 | 0.4548 |
| (100) | 60 | 9.28 | −443.9458 | −7.661707 | 0.6875 |
| (100) | 90 | 14.98 | −673.7551 | −7.661707 | 0.6893 |
| (100) | 120 | 20.67 | −903.7300 | −7.661707 | 0.6839 |
| (108) | 60 | 9.01 | −438.7248 | −7.661801 | 0.7560 |
| (108) | 90 | 13.72 | −668.6090 | −7.661801 | 0.7549 |
| (108) | 120 | 18.42 | −898.5877 | −7.661801 | 0.7504 |

## Result

No slab was finished in DFT. In PET-OMat the lowest face is (001) at 0.50 J/m². Its cut breaks 8 Eu–Eu bonds in each surface cell. Making two such faces takes 2γ = 1.00 J/m², or 62 meV/Å². In PET-OMat the 13 faces run from 0.50 to 0.79 J/m².

By PET-OMat's energies the equilibrium crystal has the most area on (1 1 15) (27% of its area), (001) (27%) and (100) (13%), with a mean of 0.65 J/m².

## Limits

The faces are clean, in vacuum and at 0 K, and have the crystal's own composition. A rearrangement that one shake missed, a reconstruction in a larger cell, another termination or adsorbed molecules could lower them. (001) has no DFT value, since its run didn't finish. (100) has no DFT value, since its run didn't finish. PET-OMat's values have no error bar, and it has no explicit spins, though this crystal is a magnet.
